# Isotope shifts of the vibrations: Sr4Cu8Si5Se3O24, polymorph S12

The nominal charges in Sr4Cu8Si5Se3O24 are Sr +2, Cu +1, Si +4, Se +4 and O -2.

The modes are from r²SCAN+rVV10, in our DFT code.

Changing an isotope changes the masses and leaves the force constants alone, so the shifts show which atoms each line belongs to. The dynamical matrix was built again from the force constants that were calculated for the vibrations at Γ, with each of the elements below in turn given another mass, and modes were paired by the overlap of their eigenvectors. A star marks a pair whose squared overlap is under 0.7, where the new mass mixes neighbouring modes and the shift means little. The masses are physical constants.

| Element | Usual mass (amu) | Substituted mass (amu) |
| --- | --- | --- |
| O | 15.999 | 17.999 |
| Si | 28.085 | 29.974 |
| Cu | 63.546 | 64.928 |
| Se | 78.971 | 81.917 |
| Sr | 87.620 | 85.909 |

| cm⁻¹ | Symmetry | O's share (%), and shift with ¹⁸O (cm⁻¹) | Si's share (%), and shift with ³⁰Si (cm⁻¹) | Cu's share (%), and shift with ⁶⁵Cu (cm⁻¹) | Se's share (%), and shift with ⁸²Se (cm⁻¹) | Sr's share (%), and shift with ⁸⁶Sr (cm⁻¹) |
| --- | --- | --- | --- | --- | --- | --- |
| 48.7 | A | 22, -0.65 | 3, -0.05 | 37, -0.20 | 18, -0.16 | 20, 0.10 |
| 54.8 | A | 19, -0.64 | 7, -0.14 | 55, -0.33 | 8, -0.08 | 10, 0.06 |
| 57.4 | A | 15, -0.52 | 2, -0.04 | 27, -0.17 | 7, -0.07 | 50, 0.28 |
| 63.2 | A | 16, -0.65 | 2, -0.05 | 63, -0.43 | 12, -0.15 | 6, 0.04 |
| 66.7 | A | 17, -0.72 | 3, -0.07 | 43, -0.31 | 12, -0.16 | 25, 0.16 |
| 68.3 | A | 24, -1.01 | 2, -0.04 | 28, -0.21 | 21, -0.26 | 25, 0.17 |
| 69.4 | A | 18, -0.75 | 4, -0.08 | 42, -0.31 | 13, -0.17 | 24, 0.16 |
| 73.9 | A | 25, -1.16 | 3, -0.07 | 49, -0.40 | 14, -0.19 | 9, 0.07 |
| 75.4 | A | 11, -0.61* | 2, -0.04 | 74, -0.60 | 3, -0.06 | 9, 0.06 |
| 75.6 | A | 16, -0.68* | 1, -0.03 | 55, -0.45 | 14, -0.18 | 15, 0.11 |
| 78.1 | A | 24, -1.10 | 3, -0.09 | 49, -0.41 | 8, -0.12 | 16, 0.12 |
| 81.8 | A | 17, -0.84 | 1, -0.03 | 58, -0.51 | 14, -0.22 | 10, 0.08 |
| 84.3 | A | 19, -0.99 | 3, -0.07 | 54, -0.49 | 11, -0.16 | 14, 0.11 |
| 89.3 | A | 14, -0.82 | 1, -0.03 | 62, -0.60 | 14, -0.24 | 8, 0.07 |
| 90.2 | A | 10, -0.56 | 2, -0.05 | 68, -0.66 | 4, -0.06 | 17, 0.15 |
| 94.5 | A | 18, -1.10 | 4, -0.13 | 44, -0.45 | 11, -0.19 | 23, 0.21 |
| 97.0 | A | 12, -0.72 | 1, -0.05 | 56, -0.62 | 11, -0.19 | 19, 0.15 |
| 97.6 | A | 11, -0.79 | 2, -0.07 | 60, -0.60 | 9, -0.16 | 18, 0.20 |
| 99.5 | A | 25, -1.56 | 3, -0.12 | 47, -0.53 | 10, -0.19 | 14, 0.14 |
| 101.6 | A | 16, -0.89 | 3, -0.12 | 50, -0.52 | 8, -0.16 | 22, 0.23 |
| 105.0 | A | 15, -0.93 | 2, -0.07 | 49, -0.55 | 12, -0.22 | 22, 0.23 |
| 108.4 | A | 15, -1.02 | 2, -0.07 | 53, -0.62 | 9, -0.18 | 21, 0.22 |
| 111.7 | A | 19, -1.46 | 3, -0.12 | 39, -0.47 | 7, -0.14 | 32, 0.34 |
| 113.3 | A | 26, -1.76 | 4, -0.14 | 29, -0.36 | 10, -0.21 | 31, 0.35 |
| 116.0 | A | 12, -0.81 | 2, -0.09 | 36, -0.45 | 3, -0.07 | 47, 0.54 |
| 119.6 | A | 15, -1.36 | 3, -0.11 | 27, -0.37 | 12, -0.26 | 44, 0.52 |
| 121.3 | A | 27, -1.65 | 5, -0.20 | 48, -0.60 | 7, -0.15 | 13, 0.16 |
| 124.3 | A | 18, -1.33 | 2, -0.08 | 25, -0.33 | 15, -0.36 | 40, 0.49 |
| 127.4 | A | 14, -1.15 | 3, -0.13 | 41, -0.57 | 9, -0.22 | 33, 0.41 |
| 130.0 | A | 26, -2.15 | 4, -0.18 | 33, -0.47 | 10, -0.25 | 26, 0.35 |
| 132.4 | A | 16, -1.36 | 2, -0.07 | 54, -0.78 | 6, -0.14 | 22, 0.29 |
| 134.6 | A | 32, -2.26 | 4, -0.18 | 30, -0.43 | 13, -0.31 | 22, 0.29 |
| 139.0 | A | 28, -2.54 | 7, -0.34 | 40, -0.63 | 4, -0.12 | 20, 0.28 |
| 141.4 | A | 37, -3.31 | 3, -0.13 | 23, -0.34 | 14, -0.36 | 23, 0.33 |
| 143.0 | A | 20, -1.70 | 2, -0.09 | 24, -0.36 | 19, -0.50 | 35, 0.50 |
| 145.5 | A | 33, -3.05 | 6, -0.30 | 24, -0.38 | 13, -0.33 | 24, 0.35 |
| 149.6 | A | 31, -2.47 | 3, -0.17 | 40, -0.62 | 10, -0.27 | 15, 0.23 |
| 155.3 | A | 32, -3.11 | 6, -0.31 | 28, -0.45 | 8, -0.21 | 27, 0.42 |
| 158.3 | A | 39, -4.05 | 5, -0.26 | 33, -0.57 | 11, -0.31 | 12, 0.18 |
| 160.8 | A | 47, -3.97 | 12, -0.64 | 13, -0.22 | 4, -0.11 | 25, 0.40 |
| 162.2 | A | 50, -4.46 | 9, -0.51 | 24, -0.41 | 5, -0.13 | 12, 0.19 |
| 164.8 | A | 54, -5.14 | 7, -0.34 | 22, -0.38 | 7, -0.22 | 10, 0.17 |
| 171.4 | A | 45, -4.65 | 7, -0.40 | 24, -0.45 | 10, -0.30 | 15, 0.25 |
| 172.4 | A | 36, -3.62 | 8, -0.47 | 15, -0.28 | 8, -0.27 | 32, 0.55 |
| 176.4 | A | 44, -4.68 | 5, -0.28 | 24, -0.43 | 12, -0.39 | 15, 0.27 |
| 181.2 | A | 60, -6.31 | 2, -0.11 | 18, -0.35 | 10, -0.33 | 10, 0.18 |
| 183.3 | A | 57, -6.23 | 6, -0.38 | 15, -0.29 | 10, -0.33 | 11, 0.21 |
| 185.9 | A | 41, -4.34 | 3, -0.19 | 14, -0.27 | 15, -0.52 | 27, 0.50 |
| 192.9 | A | 44, -4.72 | 14, -0.93 | 10, -0.20 | 6, -0.19 | 27, 0.52 |
| 198.3 | A | 55, -6.22 | 6, -0.38 | 15, -0.32 | 10, -0.35 | 15, 0.30 |
| 202.9 | A | 66, -7.57 | 8, -0.49 | 14, -0.30 | 5, -0.17 | 8, 0.17 |
| 208.5 | A | 68, -8.17 | 14, -0.93 | 11, -0.24 | 4, -0.14 | 4, 0.09 |
| 213.7 | A | 68, -8.50 | 16, -1.10 | 7, -0.17 | 4, -0.17 | 4, 0.09 |
| 220.4 | A | 71, -8.87 | 9, -0.66 | 10, -0.25 | 6, -0.24 | 4, 0.09 |
| 224.3 | A | 62, -7.98 | 10, -0.74 | 10, -0.24 | 12, -0.47 | 6, 0.15 |
| 230.6 | A | 71, -9.76 | 12, -0.92 | 5, -0.12 | 7, -0.30 | 6, 0.13 |
| 237.3 | A | 74, -9.95 | 10, -0.74 | 10, -0.24 | 4, -0.18 | 3, 0.07 |
| 249.6 | A | 62, -9.26 | 5, -0.43 | 16, -0.43 | 15, -0.69 | 2, 0.06 |
| 251.5 | A | 61, -9.05 | 8, -0.70 | 11, -0.29 | 18, -0.83 | 2, 0.05 |
| 258.9 | A | 73, -10.59 | 9, -0.76 | 9, -0.25 | 6, -0.28 | 2, 0.06 |
| 270.8 | A | 67, -10.59 | 13, -1.21 | 7, -0.20 | 8, -0.42 | 5, 0.13 |
| 281.8 | A | 69, -11.55 | 13, -1.18 | 9, -0.29 | 6, -0.31 | 2, 0.07 |
| 288.9 | A | 73, -12.25 | 3, -0.28 | 16, -0.50 | 8, -0.40 | 1, 0.03 |
| 290.1 | A | 67, -11.15 | 11, -1.20 | 13, -0.40 | 8, -0.43 | 2, 0.06 |
| 292.5 | A | 59, -9.74 | 13, -1.13 | 18, -0.54 | 9, -0.43 | 1, 0.03 |
| 304.8 | A | 74, -12.85 | 9, -0.94 | 11, -0.36 | 3, -0.18 | 2, 0.05 |
| 306.7 | A | 68, -12.35 | 13, -1.40 | 15, -0.48 | 2, -0.12 | 2, 0.05 |
| 321.8 | A | 68, -12.92 | 7, -0.77 | 17, -0.60 | 6, -0.32 | 2, 0.05 |
| 329.5 | A | 67, -13.06 | 20, -2.20 | 12, -0.43 | 1, -0.07 | 1, 0.02 |
| 331.6 | A | 72, -12.93 | 19, -1.91 | 7, -0.26 | 1, -0.04 | 2, 0.05 |
| 343.9 | A | 71, -14.20 | 21, -2.39 | 6, -0.22 | 1, -0.09 | 1, 0.03 |
| 350.2 | A | 68, -13.82 | 28, -3.16 | 1, -0.05 | 2, -0.12 | 1, 0.03 |
| 361.7 | A | 78, -16.15 | 15, -1.86 | 2, -0.07 | 4, -0.28 | 1, 0.03 |
| 370.9 | A | 72, -15.14 | 4, -0.44 | 4, -0.15 | 20, -1.36 | 1, 0.02 |
| 374.8 | A | 81, -17.60 | 8, -1.06 | 2, -0.09 | 8, -0.60 | 1, 0.02 |
| 377.3 | A | 84, -18.03 | 4, -0.49 | 3, -0.12 | 8, -0.52 | 1, 0.03 |
| 381.1 | A | 82, -17.64 | 7, -0.84 | 3, -0.13 | 7, -0.41 | 0, 0.02 |
| 405.9 | A | 85, -19.72 | 8, -1.24 | 5, -0.23 | 1, -0.11 | 0, 0.01 |
| 412.0 | A | 77, -18.67 | 18, -2.41 | 4, -0.17 | 1, -0.08 | 0, 0.01 |
| 415.6 | A | 80, -18.85 | 18, -2.40 | 2, -0.07 | 0, -0.02 | 1, 0.02 |
| 424.1 | A | 79, -19.56 | 15, -2.13 | 5, -0.22 | 1, -0.05 | 0, 0.01 |
| 429.5 | A | 80, -19.68 | 15, -2.20 | 4, -0.17 | 1, -0.11 | 0, 0.01 |
| 435.1 | A | 87, -21.52 | 3, -0.41 | 4, -0.17 | 5, -0.42 | 0, 0.01 |
| 441.8 | A | 76, -19.26 | 20, -2.88 | 3, -0.15 | 0, -0.04 | 1, 0.02 |
| 447.6 | A | 85, -21.96 | 4, -0.61 | 8, -0.38 | 2, -0.19 | 0, 0.00 |
| 454.0 | A | 78, -20.14 | 19, -2.78 | 3, -0.12 | 0, -0.03 | 1, 0.03 |
| 465.8 | A | 74, -19.89 | 18, -2.71 | 6, -0.32 | 1, -0.07 | 0, 0.02 |
| 477.8 | A | 71, -19.59 | 25, -3.88 | 4, -0.20 | 0, -0.01 | 0, 0.01 |
| 482.9 | A | 85, -23.23 | 10, -1.63 | 2, -0.12 | 3, -0.25 | 0, 0.01 |
| 496.5 | A | 83, -23.92 | 3, -0.59 | 5, -0.27 | 8, -0.77 | 0, 0.01 |
| 499.3 | A | 81, -22.95 | 10, -1.50 | 8, -0.40 | 2, -0.17 | 0, 0.01 |
| 510.4 | A | 83, -23.82 | 2, -0.34 | 8, -0.45 | 6, -0.54 | 0, 0.01 |
| 518.5 | A | 79, -23.73 | 7, -1.21 | 12, -0.67 | 1, -0.13 | 0, 0.00 |
| 523.5 | A | 82, -24.48 | 6, -1.06 | 10, -0.54 | 1, -0.13 | 0, 0.01 |
| 536.4 | A | 84, -25.61 | 11, -1.85 | 6, -0.31 | 0, -0.01 | 0, 0.01 |
| 540.4 | A | 88, -26.93 | 5, -0.90 | 4, -0.23 | 3, -0.28 | 0, 0.01 |
| 548.4 | A | 83, -26.18 | 11, -1.86 | 5, -0.31 | 1, -0.05 | 0, 0.01 |
| 575.0 | A | 73, -24.16 | 12, -2.59 | 14, -0.83 | 2, -0.19 | 0, 0.00 |
| 578.6 | A | 75, -24.57 | 6, -1.02 | 16, -0.98 | 3, -0.28 | 0, 0.00 |
| 584.6 | A | 74, -24.59 | 11, -2.17 | 14, -0.88 | 1, -0.09 | 0, 0.00 |
| 618.2 | A | 67, -24.31 | 27, -5.48 | 3, -0.21 | 2, -0.28 | 0, 0.01 |
| 638.9 | A | 83, -29.72 | 6, -1.06 | 2, -0.15 | 9, -1.02 | 0, 0.00 |
| 656.4 | A | 84, -31.49 | 1, -0.19 | 2, -0.11 | 13, -1.53 | 0, 0.00 |
| 672.5 | A | 62, -27.12 | 33, -8.43 | 1, -0.06 | 4, -0.55 | 0, 0.00 |
| 682.1 | A | 76, -27.63* | 13, -1.80 | 0, -0.03 | 11, -1.30 | 0, 0.00 |
| 686.0 | A | 77, -30.54* | 19, -5.09 | 0, -0.03 | 4, -0.56 | 0, 0.01 |
| 692.1 | A | 80, -31.35 | 8, -1.07 | 0, -0.02 | 12, -1.33 | 0, 0.01 |
| 699.4 | A | 84, -33.71 | 2, -0.55 | 1, -0.04 | 13, -1.60 | 0, 0.00 |
| 715.2 | A | 84, -34.41 | 1, 0.45 | 0, -0.04 | 14, -1.83 | 0, 0.00 |
| 723.4 | A | 53, -22.56 | 45, -11.14 | 0, -0.03 | 1, -0.09 | 0, 0.00 |
| 756.6 | A | 79, -36.90 | 12, -7.44* | 0, -0.02 | 8, -1.11 | 0, 0.00 |
| 767.9 | A | 62, -35.82* | 30, -6.45* | 0, -0.01 | 7, -1.01 | 0, 0.00 |
| 773.2 | A | 72, -15.54* | 21, -1.69 | 0, -0.02 | 7, -0.86 | 0, 0.00 |
| 792.1 | A | 85, -42.27* | 2, -0.36 | 0, -0.01 | 12, -1.76 | 0, 0.00 |
| 838.5 | A | 67, -32.77 | 33, -8.94 | 0, -0.01 | 0, -0.01 | 0, 0.00 |
| 858.5 | A | 71, -33.14 | 28, -7.45 | 0, -0.03 | 0, 0.00 | 0, 0.00 |
| 873.2 | A | 63, -30.60 | 37, -10.02 | 0, -0.01 | 0, 0.00 | 0, 0.00 |
| 901.2 | A | 63, -31.84 | 37, -10.34 | 0, 0.00 | 0, 0.00 | 0, 0.00 |
| 905.4 | A | 61, -30.88 | 39, -10.90 | 0, 0.00 | 0, 0.00 | 0, 0.00 |
| 933.4 | A | 68, -35.79 | 32, -9.61 | 0, 0.00 | 0, 0.00 | 0, 0.00 |
| 953.1 | A | 57, -30.71 | 43, -12.88 | 0, 0.00 | 0, -0.01 | 0, 0.00 |
| 958.0 | A | 62, -32.89 | 38, -11.18 | 0, 0.00 | 0, -0.01 | 0, 0.00 |
| 981.6 | A | 77, -42.70 | 23, -7.12 | 0, 0.00 | 0, 0.00 | 0, 0.00 |
| 1002.7 | A | 77, -43.56 | 23, -7.34 | 0, 0.00 | 0, 0.00 | 0, 0.00 |
| 1027.3 | A | 63, -36.96 | 37, -12.14 | 0, 0.00 | 0, 0.00 | 0, 0.00 |
| 1033.1 | A | 63, -35.65 | 37, -11.68 | 0, 0.00 | 0, 0.00 | 0, 0.00 |
| 1055.0 | A | 60, -35.61 | 40, -13.29 | 0, 0.00 | 0, -0.01 | 0, 0.00 |
| 1068.0 | A | 78, -46.43 | 22, -7.33 | 0, 0.00 | 0, 0.00 | 0, 0.00 |
| 1102.3 | A | 79, -48.47 | 21, -7.04 | 0, 0.00 | 0, 0.00 | 0, 0.00 |

For a small change of mass, or a mode that the element dominates, and unless the mode mixes with a near one of its own symmetry, a shift is close to ω[√(1 − s(1 − m/m′)) − 1], where m and m′ are the two masses and s is the element's share of the kinetic energy. That is exact for a diatomic molecule, and for any mode to first order in the change of mass. For the mode at 1102 cm⁻¹ (A) with ¹⁸O that is 1102.3 × [√(1 − 0.790 × 0.1111) − 1] = -49.50 cm⁻¹, against -48.47 from the whole matrix. The shifts are harmonic, and leave out the change of volume and the disorder of a mixture of isotopes.

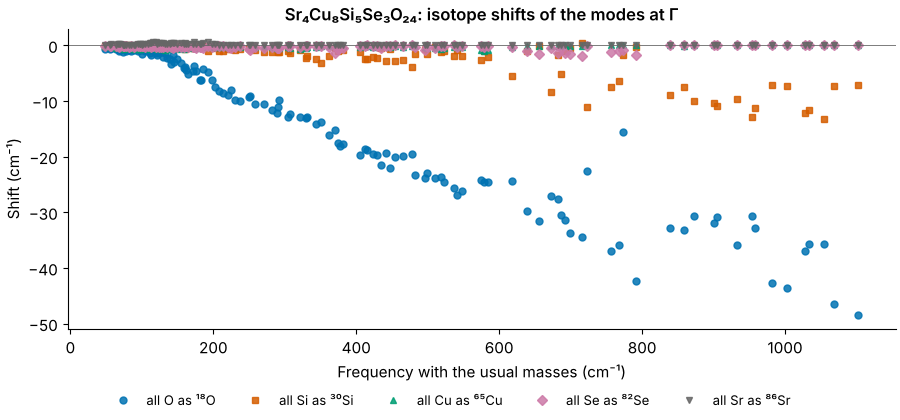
How far each real mode at Γ of polymorph S12 of Sr4Cu8Si5Se3O24 moves when all atoms of one element are given another isotope's mass.
